# Local structure and the atoms' vibrations: Yb2Os3S8O24, polymorph S10

The nominal charges in Yb2Os3S8O24 are Yb +2, Os +4, S +4 and O -2.

The phonons here are calculated in the learned interatomic potential that was used for the structure search.

Total scattering and X-ray absorption fine structure see distances between atoms, blurred by vibration. Neighbours tend to move together, so the blur is less than their separate motions would give. For two atoms joined by the unit vector d, the mean square relative displacement is σ² = d·U₁·d + d·U₂·d − 2⟨(d·u₁)(d·u₂)⟩, where U is an atom's own mean square displacement and the last term is summed over all the phonons with their phases.

## Polymorph S10

The phonons are the learned potential's, from a supercell of 3182 atoms and a mesh of 8×8×8 wave vectors. Distances are those of its static structure, with no thermal expansion.

### Near contacts

Each row is a set of contacts that symmetry makes equal, in the first shell of its two elements. Two elements are listed if their shortest distance is within 1.25 times the larger of their nearest-neighbour distances. A shell ends at the widest gap in their distances that begins within 1.35 times the shortest. σ² is in Å². The last column is the share of the two atoms' separate motion at 300 K that their moving together removes.

| Pair | Length (Å) | In the primitive cell | σ² at 20 K | σ² at 100 K | σ² at 200 K | σ² at 300 K | σ² at 450 K | σ² at 600 K | Correlation |
| --- | --- | --- | --- | --- | --- | --- | --- | --- | --- |
| S–O | 1.424 | 1 | 0.0012 | 0.0012 | 0.0012 | 0.0012 | 0.0013 | 0.0014 | 95% |
| S–O | 1.450 | 1 | 0.0013 | 0.0013 | 0.0013 | 0.0013 | 0.0014 | 0.0015 | 89% |
| S–O | 1.452 | 1 | 0.0013 | 0.0013 | 0.0013 | 0.0014 | 0.0014 | 0.0015 | 90% |
| S–O | 1.455 | 1 | 0.0013 | 0.0013 | 0.0014 | 0.0014 | 0.0014 | 0.0015 | 89% |
| S–O | 1.458 | 1 | 0.0014 | 0.0014 | 0.0014 | 0.0014 | 0.0014 | 0.0016 | 93% |
| S–O | 1.459 | 1 | 0.0014 | 0.0014 | 0.0014 | 0.0014 | 0.0014 | 0.0016 | 90% |
| S–O | 1.462 | 1 | 0.0014 | 0.0014 | 0.0014 | 0.0014 | 0.0015 | 0.0016 | 89% |
| S–O | 1.464 | 1 | 0.0014 | 0.0014 | 0.0014 | 0.0014 | 0.0015 | 0.0017 | 89% |
| S–O | 1.466 | 1 | 0.0014 | 0.0014 | 0.0014 | 0.0014 | 0.0015 | 0.0016 | 92% |
| S–O | 1.470 | 1 | 0.0014 | 0.0014 | 0.0014 | 0.0014 | 0.0015 | 0.0017 | 90% |
| S–O | 1.472 | 1 | 0.0015 | 0.0015 | 0.0015 | 0.0015 | 0.0016 | 0.0017 | 90% |
| S–O | 1.476 | 1 | 0.0015 | 0.0015 | 0.0015 | 0.0015 | 0.0016 | 0.0018 | 91% |
| S–O | 1.476 | 1 | 0.0014 | 0.0014 | 0.0014 | 0.0015 | 0.0015 | 0.0017 | 89% |
| S–O | 1.477 | 1 | 0.0015 | 0.0015 | 0.0015 | 0.0015 | 0.0016 | 0.0018 | 89% |
| S–O | 1.479 | 1 | 0.0015 | 0.0015 | 0.0015 | 0.0015 | 0.0016 | 0.0018 | 89% |
| S–O | 1.480 | 1 | 0.0015 | 0.0015 | 0.0015 | 0.0015 | 0.0016 | 0.0017 | 91% |
| S–O | 1.481 | 1 | 0.0015 | 0.0015 | 0.0015 | 0.0015 | 0.0016 | 0.0018 | 88% |
| S–O | 1.486 | 1 | 0.0015 | 0.0015 | 0.0015 | 0.0015 | 0.0016 | 0.0018 | 91% |
| S–O | 1.490 | 1 | 0.0015 | 0.0015 | 0.0016 | 0.0016 | 0.0017 | 0.0019 | 90% |
| S–O | 1.491 | 1 | 0.0015 | 0.0015 | 0.0015 | 0.0016 | 0.0017 | 0.0019 | 88% |
| S–O | 1.509 | 1 | 0.0016 | 0.0016 | 0.0017 | 0.0017 | 0.0019 | 0.0021 | 89% |
| S–O | 1.528 | 1 | 0.0017 | 0.0017 | 0.0017 | 0.0018 | 0.0020 | 0.0023 | 89% |
| S–O | 1.531 | 1 | 0.0017 | 0.0017 | 0.0018 | 0.0018 | 0.0020 | 0.0023 | 90% |
| Yb–O | 2.160 | 1 | 0.0022 | 0.0024 | 0.0029 | 0.0036 | 0.0049 | 0.0062 | 73% |
| Yb–O | 2.164 | 1 | 0.0023 | 0.0024 | 0.0030 | 0.0038 | 0.0051 | 0.0066 | 80% |
| Yb–O | 2.166 | 1 | 0.0021 | 0.0023 | 0.0028 | 0.0035 | 0.0046 | 0.0059 | 79% |
| Yb–O | 2.206 | 1 | 0.0024 | 0.0025 | 0.0032 | 0.0040 | 0.0054 | 0.0069 | 71% |
| Yb–O | 2.211 | 1 | 0.0025 | 0.0027 | 0.0034 | 0.0044 | 0.0060 | 0.0077 | 73% |
| Yb–O | 2.244 | 1 | 0.0026 | 0.0028 | 0.0037 | 0.0048 | 0.0066 | 0.0085 | 67% |
| Yb–O | 2.254 | 1 | 0.0024 | 0.0027 | 0.0037 | 0.0049 | 0.0067 | 0.0087 | 62% |
| Yb–O | 2.278 | 1 | 0.0026 | 0.0030 | 0.0040 | 0.0053 | 0.0074 | 0.0095 | 60% |
| Yb–O | 2.280 | 1 | 0.0031 | 0.0033 | 0.0041 | 0.0052 | 0.0071 | 0.0091 | 72% |
| Yb–O | 2.308 | 1 | 0.0035 | 0.0037 | 0.0049 | 0.0064 | 0.0088 | 0.0115 | 72% |
| Yb–O | 2.316 | 1 | 0.0035 | 0.0038 | 0.0050 | 0.0065 | 0.0091 | 0.0118 | 67% |
| Yb–O | 2.358 | 1 | 0.0037 | 0.0041 | 0.0055 | 0.0074 | 0.0103 | 0.0135 | 52% |
| Yb–O | 2.478 | 1 | 0.0040 | 0.0052 | 0.0078 | 0.0107 | 0.0153 | 0.0201 | 32% |
| Yb–O | 2.521 | 1 | 0.0056 | 0.0080 | 0.0130 | 0.0185 | 0.0270 | 0.0357 | 17% |
| Os–O | 1.824 | 1 | 0.0016 | 0.0016 | 0.0016 | 0.0018 | 0.0021 | 0.0024 | 84% |
| Os–O | 1.936 | 1 | 0.0024 | 0.0026 | 0.0031 | 0.0038 | 0.0050 | 0.0064 | 71% |
| Os–O | 1.997 | 1 | 0.0019 | 0.0020 | 0.0022 | 0.0025 | 0.0031 | 0.0039 | 79% |
| Os–O | 2.039 | 1 | 0.0021 | 0.0021 | 0.0023 | 0.0027 | 0.0035 | 0.0043 | 79% |
| Os–O | 2.047 | 1 | 0.0019 | 0.0020 | 0.0023 | 0.0027 | 0.0035 | 0.0043 | 81% |
| Os–O | 2.047 | 1 | 0.0020 | 0.0021 | 0.0023 | 0.0028 | 0.0035 | 0.0044 | 76% |
| Os–O | 2.069 | 1 | 0.0021 | 0.0022 | 0.0025 | 0.0029 | 0.0038 | 0.0047 | 74% |
| Os–O | 2.082 | 1 | 0.0023 | 0.0023 | 0.0027 | 0.0033 | 0.0043 | 0.0054 | 74% |
| Os–O | 2.093 | 1 | 0.0023 | 0.0024 | 0.0028 | 0.0035 | 0.0046 | 0.0058 | 77% |
| Os–O | 2.117 | 1 | 0.0023 | 0.0024 | 0.0029 | 0.0036 | 0.0048 | 0.0060 | 69% |
| Os–O | 2.122 | 1 | 0.0022 | 0.0023 | 0.0027 | 0.0033 | 0.0044 | 0.0056 | 76% |
| Os–O | 2.264 | 1 | 0.0032 | 0.0039 | 0.0056 | 0.0076 | 0.0108 | 0.0141 | 55% |
| Os–S | 2.124 | 1 | 0.0013 | 0.0013 | 0.0015 | 0.0018 | 0.0023 | 0.0029 | 85% |
| Os–S | 2.173 | 1 | 0.0015 | 0.0015 | 0.0018 | 0.0022 | 0.0029 | 0.0037 | 85% |
| Os–S | 2.183 | 1 | 0.0017 | 0.0017 | 0.0020 | 0.0025 | 0.0034 | 0.0043 | 82% |
| Os–S | 2.227 | 1 | 0.0015 | 0.0016 | 0.0018 | 0.0022 | 0.0030 | 0.0038 | 86% |
| Os–S | 2.300 | 1 | 0.0015 | 0.0017 | 0.0021 | 0.0027 | 0.0037 | 0.0048 | 76% |

Where a shell is narrow, a measurement sees its thermal σ² and the static variance of its lengths added together. By kind, and split at any gap of over 0.2 Å, these are:

| Pair | Contacts in the primitive cell | Mean length (Å) | Static variance (Å²) | Thermal σ² at 20 K (Å²) | At 300 K | Range of lengths (Å) | Range of σ² at 300 K |
| --- | --- | --- | --- | --- | --- | --- | --- |
| S–O | 23 | 1.475 | 0.0006 | 0.0014 | 0.0015 | 1.424 to 1.531 | 0.0012 to 0.0018 |
| Yb–O | 14 | 2.282 | 0.0113 | 0.0030 | 0.0063 | 2.160 to 2.521 | 0.0035 to 0.0185 |
| Os–O | 12 | 2.053 | 0.0105 | 0.0022 | 0.0034 | 1.824 to 2.264 | 0.0018 to 0.0076 |
| Os–S | 5 | 2.201 | 0.0035 | 0.0015 | 0.0023 | 2.124 to 2.300 | 0.0018 to 0.0027 |

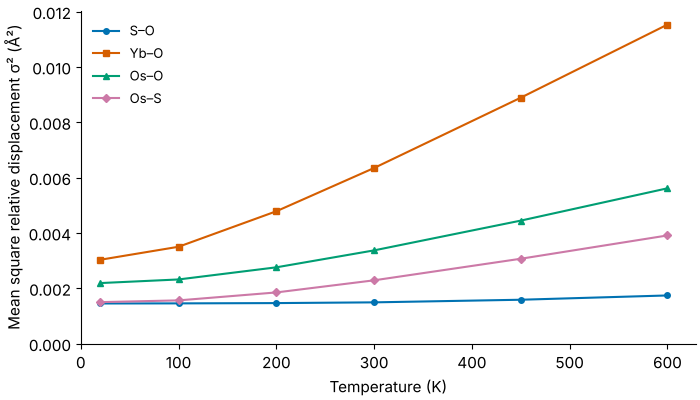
The mean σ² of each kind of near contact in S10. A stiff bond has a small value that rises slowly.

### Pair distribution

Every pair within 13.5 Å adds a Gaussian of variance σ² at its distance. With ρᵢⱼ(r) the pairs of two elements per Å and per atom, each counted from both of its atoms, ρ the atoms per Å³ and w an element's weight, G(r) = Σ wᵢ·wⱼ·ρᵢⱼ(r)/(⟨w⟩²·r) − 4πr·ρ. Here ρ = 1/13.820. For X-rays w is taken as the atomic number, and for neutrons it is the natural element's scattering length in pymatgen's table. At 300 K, in 1/Å²:

| r (Å) | X-rays | neutrons |
| --- | --- | --- |
| 1.20 | −1.09 | −1.09 |
| 1.30 | −1.18 | −1.18 |
| 1.40 | −0.57 | −0.38 |
| 1.50 | 0.88 | 1.50 |
| 1.60 | −1.37 | −1.35 |
| 1.70 | −1.54 | −1.54 |
| 1.80 | −1.18 | −1.18 |
| 1.90 | −1.27 | −1.26 |
| 2.00 | −0.01 | 0.00 |
| 2.10 | 2.08 | 1.41 |
| 2.20 | 2.61 | 1.55 |
| 2.30 | 0.83 | 1.75 |
| 2.40 | −0.55 | 2.93 |
| 2.50 | −1.64 | −0.22 |
| 2.60 | −2.04 | −1.33 |
| 2.70 | −2.13 | −1.05 |
| 2.80 | −2.15 | −0.87 |
| 2.90 | −1.73 | −0.71 |
| 3.00 | −0.78 | −0.50 |
| 3.10 | −0.37 | −0.33 |
| 3.20 | 0.51 | 0.02 |
| 3.30 | 0.16 | −0.26 |
| 3.40 | 0.73 | −0.26 |
| 3.50 | 1.93 | −0.20 |
| 3.60 | 0.07 | −0.82 |
| 3.70 | −0.65 | −0.88 |
| 3.80 | −1.43 | −0.66 |
| 3.90 | −0.92 | −0.04 |
| 4.00 | 0.62 | 0.72 |
| 4.10 | −0.19 | 0.71 |
| 4.20 | −0.94 | 0.16 |
| 4.30 | 0.02 | 0.51 |
| 4.40 | 1.29 | 1.03 |
| 4.50 | 1.37 | 1.05 |
| 4.60 | 1.54 | 0.90 |
| 4.70 | 0.94 | 0.46 |
| 4.80 | −0.29 | −0.02 |
| 4.90 | −1.23 | −0.45 |
| 5.00 | −1.77 | −0.65 |
| 5.10 | −0.90 | −0.33 |
| 5.20 | 0.27 | 0.04 |
| 5.30 | −0.04 | −0.10 |
| 5.40 | −0.39 | −0.44 |
| 5.50 | −0.14 | −0.73 |
| 5.60 | 0.26 | −0.78 |
| 5.70 | 0.07 | −0.74 |
| 5.80 | 0.05 | −0.63 |
| 5.90 | −0.03 | −0.48 |
| 6.00 | −0.51 | −0.33 |
| 6.10 | 0.29 | 0.09 |
| 6.20 | 1.37 | 0.49 |
| 6.30 | 1.16 | 0.49 |
| 6.40 | 0.01 | 0.12 |
| 6.50 | −0.88 | −0.10 |
| 6.60 | −0.67 | −0.04 |
| 6.70 | −0.32 | 0.14 |
| 6.80 | −0.06 | 0.39 |
| 6.90 | 0.43 | 0.60 |
| 7.00 | 0.38 | 0.61 |
| 7.10 | −0.39 | 0.36 |
| 7.20 | −0.37 | 0.23 |
| 7.30 | 0.54 | 0.18 |
| 7.40 | 0.33 | −0.26 |
| 7.50 | −0.68 | −0.78 |
| 7.60 | −1.06 | −0.99 |
| 7.70 | −0.47 | −0.83 |
| 7.80 | 0.98 | −0.20 |
| 7.90 | 2.20 | 0.60 |
| 8.00 | 1.33 | 0.72 |

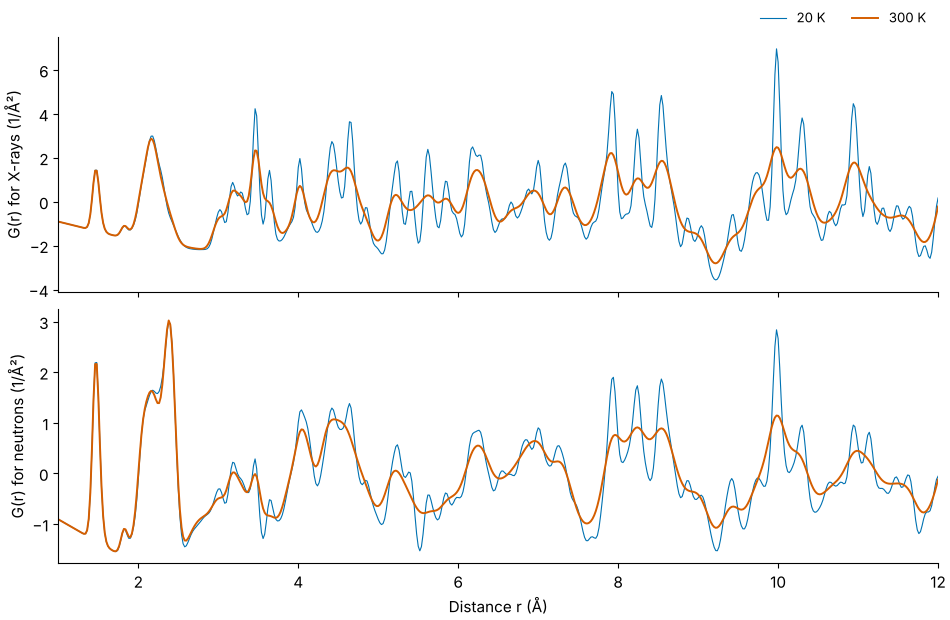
The reduced pair distribution function of S10 at 20 and 300 K, weighted for X-rays and for neutrons. The peaks' widths come from harmonic vibration alone, with no instrument's blur.

### Kinetic energies and isotopes

An atom's kinetic energy K is half of its share of every mode's energy, and its mean force constant is its mass times its mean square angular frequency. K exceeds the classical 3kT/2 by an amount that, when hot, goes as the force constant over the mass, so among one element's sites the stiffest draws the heavy isotopes most. Modes too soft to count elsewhere are given their classical energy here. For a nominal isotope one unit heavier than the element's mean mass m, whether or not it has one, ln β = (K/kT − 3/2)/(m + 1), to first order in the mass. For the first site below at 300 K that is (62.203/25.852 − 1.5)/(16.00 + 1) = 53.31×10⁻³. Between two phases at equilibrium the difference of their 1000 ln β is the vibrational part of the fractionation, per thousand. In the heaviest elements the nucleus's size matters more.

| Element | Atoms | Nearest neighbour (Å) | K at 20 K (meV) | K at 300 K | K at 600 K | Force constant (N/m) | 1000 ln β at 300 K | At 600 K |
| --- | --- | --- | --- | --- | --- | --- | --- | --- |
| O | 1 | 1.491 | 50.203 | 62.203 | 91.249 | 372 | 53.31 | 15.58 |
| O | 1 | 1.531 | 49.516 | 61.343 | 90.500 | 348 | 51.35 | 14.73 |
| O | 1 | 1.476 | 49.220 | 62.707 | 91.838 | 393 | 54.45 | 16.25 |
| O | 1 | 1.470 | 49.578 | 62.371 | 91.581 | 385 | 53.69 | 15.96 |
| O | 1 | 1.528 | 45.707 | 59.133 | 89.321 | 318 | 46.32 | 13.39 |
| O | 1 | 1.458 | 50.238 | 63.522 | 92.509 | 415 | 56.31 | 17.01 |
| O | 1 | 1.486 | 46.490 | 60.122 | 90.145 | 344 | 48.57 | 14.32 |
| O | 1 | 1.466 | 48.598 | 62.651 | 91.961 | 400 | 54.32 | 16.39 |
| O | 1 | 1.490 | 48.092 | 61.102 | 90.601 | 355 | 50.80 | 14.84 |
| O | 1 | 1.464 | 50.804 | 63.169 | 92.098 | 400 | 55.50 | 16.55 |
| O | 1 | 1.477 | 50.556 | 62.874 | 91.819 | 391 | 54.83 | 16.23 |
| O | 1 | 1.472 | 49.870 | 62.385 | 91.531 | 383 | 53.72 | 15.90 |
| O | 1 | 1.479 | 52.445 | 63.656 | 92.182 | 399 | 56.61 | 16.64 |
| O | 1 | 1.481 | 53.834 | 64.346 | 92.557 | 409 | 58.18 | 17.07 |
| O | 1 | 1.824 | 43.228 | 55.680 | 86.914 | 247 | 38.46 | 10.65 |
| O | 1 | 1.462 | 47.724 | 61.712 | 91.341 | 382 | 52.19 | 15.68 |
| O | 1 | 1.459 | 49.433 | 62.892 | 92.099 | 403 | 54.87 | 16.55 |
| O | 1 | 1.424 | 48.879 | 63.519 | 92.881 | 433 | 56.30 | 17.44 |
| O | 1 | 1.455 | 49.392 | 62.696 | 92.017 | 402 | 54.43 | 16.45 |
| O | 1 | 1.450 | 50.760 | 63.761 | 92.733 | 423 | 56.85 | 17.27 |
| O | 1 | 1.476 | 48.127 | 61.894 | 91.383 | 381 | 52.60 | 15.73 |
| O | 1 | 1.480 | 47.513 | 60.704 | 90.544 | 356 | 49.89 | 14.78 |
| O | 1 | 1.452 | 47.911 | 62.416 | 91.972 | 403 | 53.79 | 16.40 |
| O | 1 | 1.509 | 48.676 | 60.727 | 90.230 | 342 | 49.95 | 14.42 |
| S | 1 | 1.450 | 66.064 | 75.526 | 100.222 | 1273 | 43.00 | 13.26 |
| S | 1 | 1.462 | 64.163 | 74.314 | 99.395 | 1223 | 41.58 | 12.78 |
| S | 1 | 1.480 | 55.714 | 67.070 | 94.515 | 937 | 33.10 | 9.92 |
| S | 1 | 1.424 | 64.683 | 74.855 | 99.899 | 1261 | 42.21 | 13.07 |
| S | 1 | 1.455 | 65.319 | 75.063 | 99.903 | 1254 | 42.46 | 13.07 |
| S | 1 | 1.452 | 65.059 | 74.668 | 99.598 | 1235 | 41.99 | 12.90 |
| S | 1 | 2.124 | 29.685 | 47.590 | 82.236 | 243 | 10.31 | 2.74 |
| S | 1 | 2.183 | 27.004 | 46.066 | 81.369 | 197 | 8.53 | 2.23 |
| Yb | 1 | 2.160 | 12.150 | 40.527 | 78.458 | 251 | 0.39 | 0.10 |
| Yb | 1 | 2.164 | 11.880 | 40.456 | 78.422 | 241 | 0.37 | 0.10 |
| Os | 1 | 1.824 | 16.236 | 42.135 | 79.327 | 546 | 0.68 | 0.18 |
| Os | 1 | 1.936 | 15.604 | 41.707 | 79.077 | 466 | 0.59 | 0.15 |
| Os | 1 | 2.093 | 14.141 | 41.323 | 78.876 | 403 | 0.51 | 0.13 |

## Limits

The motion is harmonic, so the peaks are symmetric. These values have no error bar of their own. The potential has no spins, so magnetic order, its heat capacity and its coupling to the lattice are left out. No separate long-range electric term is added to the phonons, so the splitting of longitudinal from transverse optical modes is missing at Γ and rough near it.


Relaxed in the learned potential, S10 has the same structure as S4, with no atom over 0.01 Å from its counterpart. So these values
  are that one structure's, and can't tell those polymorphs apart.